# The melt: density, structure, diffusion, conductivity and viscosity: Cs3K4Hg9Au2Cl27, polymorph F1

The nominal charges in Cs3K4Hg9Au2Cl27 are Cs +1, K +1, Hg +2, Au +1 and Cl -1.

Classical molecular dynamics of the melt in a learned interatomic potential, with diffusion from mean squared displacements and viscosity from the Green–Kubo relation. A melt has no memory of a polymorph, so this holds for the composition. The box holds 360 atoms for 82 ps, so the melt cannot part into two liquids or lose a gas as a real one might, and diffusion in so small a box is somewhat too slow. The nuclei are classical, and the potential has no explicit electrons.

A box of 360 atoms was melted at 1075 K and drawn out into a cube. Copies were run at 1.05, 1.2 and 1.35 times 600 K, from which a slab of polymorph F1 showed signs of melting beside its melt in the runs on the crystal. The melting point may lie well below that. Each settled for 12 ps and was measured for 20 ps at zero pressure, and then ran for 50 ps at its mean volume with a weak thermostat. The time step was 3 fs.

A run is left out if it swelled to over 2.5 times the volume of the crystal at rest, as when something boils off, or if its volume drifted steadily by over 6% from the first three tenths of the measured stretch to the last three. So is any run hotter than one that swelled.

| T (K) | Volume over the crystal's | Drift (%) | Kept |
| --- | --- | --- | --- |
| 630 | 1.21 ± 0.01 | 0.8 | yes |
| 720 | 1.27 ± 0.03 | 4.4 | yes |
| 810 | 1.31 ± 0.01 | 1.2 | yes |

At 720 K the volume still changed by over 3%, so the values there are rough.

## Density and heat capacity

The enthalpy is measured from the crystal at rest, whose volume is 28.85 Å³ per atom. Errors are from five blocks, and are doubled, since a melt's blocks are correlated. The density is 1.66054 × 82.478/V, where 82.478 is the mean atomic mass.

| T set (K) | T found (K) | Enthalpy (meV/atom) | V (Å³/atom) | Density (g/cm³) |
| --- | --- | --- | --- | --- |
| 630 | 628 | 221.9 ± 4.7 | 34.93 ± 0.25 | 3.921 ± 0.029 |
| 720 | 728 | 259.2 ± 7.1 | 36.65 ± 0.74 | 3.737 ± 0.076 |
| 810 | 805 | 284.7 ± 2.5 | 37.81 ± 0.30 | 3.622 ± 0.029 |

A melt that is still settling, or boiling, shows a drift. These are successive tenths of each measured stretch, as the enthalpy and V.

| Tenth | 630 K | 720 K | 810 K |
| --- | --- | --- | --- |
| 1 | 231.2, 35.11 | 253.6, 36.36 | 284.6, 37.36 |
| 2 | 227.0, 35.19 | 251.2, 35.94 | 285.8, 37.65 |
| 3 | 225.2, 34.58 | 248.1, 35.85 | 292.0, 37.96 |
| 4 | 216.0, 34.53 | 251.5, 35.68 | 283.5, 37.90 |
| 5 | 217.0, 34.54 | 257.1, 35.96 | 285.9, 37.51 |
| 6 | 212.2, 34.90 | 265.5, 36.61 | 286.2, 37.73 |
| 7 | 216.3, 34.67 | 270.2, 37.14 | 279.3, 37.70 |
| 8 | 226.8, 35.31 | 267.5, 37.55 | 281.1, 37.60 |
| 9 | 224.4, 35.25 | 258.2, 37.49 | 282.8, 38.05 |
| 10 | 222.6, 35.19 | 268.9, 37.92 | 285.9, 38.62 |

A straight line's slope is Σ (T − T̄) y / Σ (T − T̄)², with the temperatures found, and its error is from the points' errors or their scatter, whichever is larger. With y = ln V the expansion is 7.08/15753 = 450 ± 61 × 10⁻⁶/K, and with y the enthalpy the heat capacity is 5606/15753 = 0.3559 meV/K per atom, or 4.13 ± 0.36 k.

## Structure

g(r) is the density of one element's atoms at a distance r from another's, over their mean density. It was gathered in steps of 0.05 Å, and is printed in steps of 0.1 Å from the first that isn't empty.

At 630 K:

| r (Å) | Cl–Cl | Cl–K | Cl–Cs | Cl–Au | Cl–Hg | K–K | K–Cs | K–Au | K–Hg | Cs–Cs | Cs–Au | Cs–Hg | Au–Au | Au–Hg | Hg–Hg |
| --- | --- | --- | --- | --- | --- | --- | --- | --- | --- | --- | --- | --- | --- | --- | --- |
| 2.05 | 0 | 0 | 0 | 0.04 | 0 | 0 | 0 | 0 | 0 | 0 | 0 | 0 | 0 | 0 | 0 |
| 2.15 | 0 | 0 | 0 | 2.24 | 0.49 | 0 | 0 | 0 | 0 | 0 | 0 | 0 | 0 | 0 | 0 |
| 2.25 | 0 | 0 | 0 | 8.71 | 4.64 | 0 | 0 | 0 | 0 | 0 | 0 | 0 | 0 | 0 | 0 |
| 2.35 | 0 | 0 | 0 | 5.65 | 7.14 | 0 | 0 | 0 | 0 | 0 | 0 | 0 | 0 | 0 | 0 |
| 2.45 | 0 | 0 | 0 | 1.06 | 4.47 | 0 | 0 | 0 | 0 | 0 | 0 | 0 | 0 | 0 | 0 |
| 2.55 | 0 | 0.02 | 0 | 0.05 | 2.38 | 0 | 0 | 0 | 0 | 0 | 0 | 0 | 0 | 0.03 | 0 |
| 2.65 | 0 | 0.13 | 0 | 0.01 | 1.63 | 0 | 0 | 0 | 0 | 0 | 0 | 0 | 0.09 | 0.20 | 0 |
| 2.75 | 0 | 0.64 | 0 | 0.01 | 1.37 | 0 | 0 | 0.02 | 0 | 0 | 0 | 0 | 0.08 | 0.44 | 0 |
| 2.85 | 0.01 | 1.79 | 0.02 | 0.07 | 1.31 | 0 | 0 | 0.08 | 0 | 0 | 0 | 0 | 0.08 | 0.69 | 0 |
| 2.95 | 0.03 | 2.86 | 0.11 | 0.11 | 1.25 | 0 | 0 | 0.10 | 0 | 0 | 0 | 0 | 0.56 | 0.90 | 0.01 |
| 3.05 | 0.11 | 3.80 | 0.45 | 0.31 | 1.22 | 0 | 0 | 0.39 | 0.01 | 0 | 0.02 | 0 | 0.72 | 0.95 | 0.01 |
| 3.15 | 0.24 | 3.65 | 1.40 | 0.44 | 1.07 | 0 | 0 | 0.73 | 0.01 | 0 | 0.18 | 0 | 0.69 | 1.02 | 0.02 |
| 3.25 | 0.49 | 3.31 | 2.30 | 0.60 | 1.01 | 0.01 | 0 | 1.32 | 0.05 | 0 | 0.25 | 0 | 0.41 | 0.96 | 0.08 |
| 3.35 | 0.83 | 2.77 | 3.05 | 0.81 | 0.86 | 0.01 | 0 | 1.56 | 0.12 | 0 | 0.51 | 0.02 | 0.55 | 1.15 | 0.14 |
| 3.45 | 1.18 | 2.17 | 3.20 | 0.99 | 0.79 | 0.01 | 0.01 | 1.62 | 0.22 | 0 | 0.95 | 0.04 | 0.82 | 0.98 | 0.27 |
| 3.55 | 1.60 | 1.78 | 3.16 | 1.02 | 0.71 | 0.02 | 0.02 | 2.26 | 0.45 | 0 | 1.09 | 0.10 | 0.49 | 1.12 | 0.48 |
| 3.65 | 1.85 | 1.37 | 2.84 | 1.09 | 0.66 | 0.05 | 0.03 | 2.76 | 0.64 | 0.02 | 1.49 | 0.23 | 0.42 | 1.14 | 0.72 |
| 3.75 | 2.04 | 1.11 | 2.39 | 1.07 | 0.63 | 0.02 | 0.05 | 2.56 | 0.94 | 0.02 | 1.84 | 0.30 | 0.31 | 1.09 | 1.06 |
| 3.85 | 2.05 | 0.91 | 1.90 | 1.15 | 0.61 | 0.20 | 0.07 | 2.32 | 1.21 | 0 | 1.67 | 0.47 | 0.29 | 1.15 | 1.21 |
| 3.95 | 2.03 | 0.84 | 1.63 | 1.07 | 0.57 | 0.27 | 0.14 | 2.31 | 1.53 | 0.04 | 2.06 | 0.67 | 0.35 | 1.16 | 1.40 |
| 4.05 | 1.90 | 0.68 | 1.28 | 1.01 | 0.59 | 0.41 | 0.22 | 2.61 | 1.92 | 0.10 | 2.07 | 1.01 | 0.41 | 1.13 | 1.53 |
| 4.15 | 1.75 | 0.60 | 1.16 | 0.97 | 0.55 | 0.51 | 0.29 | 2.13 | 2.12 | 0.10 | 2.03 | 1.19 | 0.36 | 1.09 | 1.40 |
| 4.25 | 1.55 | 0.59 | 0.94 | 0.95 | 0.60 | 0.66 | 0.33 | 2.22 | 2.26 | 0.09 | 2.07 | 1.57 | 0.38 | 0.89 | 1.46 |
| 4.35 | 1.46 | 0.53 | 0.83 | 0.95 | 0.58 | 0.85 | 0.48 | 2.16 | 2.24 | 0.20 | 2.04 | 1.73 | 0.39 | 0.83 | 1.44 |
| 4.45 | 1.53 | 0.54 | 0.76 | 0.92 | 0.61 | 0.97 | 0.69 | 2.06 | 2.34 | 0.26 | 2.03 | 2.02 | 0.53 | 0.88 | 1.40 |
| 4.55 | 1.56 | 0.54 | 0.69 | 0.87 | 0.63 | 1.10 | 0.81 | 1.81 | 2.36 | 0.26 | 2.09 | 2.18 | 0.33 | 0.76 | 1.30 |
| 4.65 | 1.23 | 0.54 | 0.61 | 0.84 | 0.66 | 1.22 | 0.91 | 1.64 | 2.06 | 0.38 | 2.06 | 2.18 | 0.26 | 0.81 | 1.32 |
| 4.75 | 0.95 | 0.56 | 0.62 | 0.85 | 0.72 | 1.37 | 1.13 | 1.51 | 1.93 | 0.44 | 1.76 | 2.29 | 0.52 | 0.65 | 1.18 |
| 4.85 | 0.77 | 0.56 | 0.61 | 0.87 | 0.74 | 1.36 | 1.17 | 1.46 | 1.84 | 0.70 | 1.94 | 2.14 | 0.52 | 0.67 | 1.04 |
| 4.95 | 0.74 | 0.59 | 0.56 | 0.91 | 0.80 | 1.64 | 1.41 | 1.20 | 1.81 | 0.80 | 1.77 | 2.08 | 0.63 | 0.61 | 1.06 |
| 5.05 | 0.69 | 0.62 | 0.58 | 0.89 | 0.90 | 1.44 | 1.44 | 1.10 | 1.60 | 0.99 | 1.43 | 2.03 | 0.39 | 0.76 | 1.02 |
| 5.15 | 0.67 | 0.67 | 0.58 | 0.92 | 0.96 | 1.43 | 1.48 | 1.00 | 1.45 | 0.79 | 1.41 | 1.92 | 0.58 | 0.69 | 1.00 |
| 5.25 | 0.63 | 0.72 | 0.58 | 0.98 | 0.99 | 1.50 | 1.48 | 1.00 | 1.30 | 1.00 | 1.43 | 1.92 | 0.58 | 0.76 | 0.92 |
| 5.35 | 0.65 | 0.69 | 0.58 | 1.01 | 1.07 | 1.39 | 1.53 | 0.89 | 1.19 | 0.95 | 1.59 | 1.68 | 0.67 | 0.79 | 0.86 |
| 5.45 | 0.65 | 0.76 | 0.61 | 0.99 | 1.09 | 1.46 | 1.70 | 0.67 | 1.11 | 0.98 | 1.13 | 1.70 | 0.81 | 0.88 | 0.88 |
| 5.55 | 0.68 | 0.82 | 0.64 | 1.04 | 1.14 | 1.50 | 1.64 | 0.62 | 0.94 | 1.13 | 1.21 | 1.47 | 0.88 | 0.81 | 0.87 |
| 5.65 | 0.71 | 0.93 | 0.70 | 1.03 | 1.17 | 1.35 | 1.43 | 0.61 | 0.94 | 1.03 | 1.07 | 1.45 | 0.81 | 0.83 | 0.83 |
| 5.75 | 0.75 | 0.96 | 0.78 | 1.06 | 1.20 | 1.37 | 1.71 | 0.63 | 0.82 | 1.29 | 1.07 | 1.31 | 0.86 | 0.83 | 0.79 |
| 5.85 | 0.80 | 1.04 | 0.84 | 1.04 | 1.20 | 1.12 | 1.50 | 0.66 | 0.83 | 1.34 | 0.97 | 1.16 | 1.10 | 0.80 | 0.74 |
| 5.95 | 0.82 | 1.09 | 0.88 | 1.04 | 1.19 | 1.20 | 1.53 | 0.61 | 0.71 | 1.00 | 0.82 | 1.11 | 1.04 | 0.90 | 0.75 |

At 720 K:

| r (Å) | Cl–Cl | Cl–K | Cl–Cs | Cl–Au | Cl–Hg | K–K | K–Cs | K–Au | K–Hg | Cs–Cs | Cs–Au | Cs–Hg | Au–Au | Au–Hg | Hg–Hg |
| --- | --- | --- | --- | --- | --- | --- | --- | --- | --- | --- | --- | --- | --- | --- | --- |
| 2.05 | 0 | 0 | 0 | 0.04 | 0 | 0 | 0 | 0 | 0 | 0 | 0 | 0 | 0 | 0 | 0 |
| 2.15 | 0 | 0 | 0 | 2.33 | 0.71 | 0 | 0 | 0 | 0 | 0 | 0 | 0 | 0 | 0 | 0 |
| 2.25 | 0 | 0 | 0 | 8.68 | 4.83 | 0 | 0 | 0 | 0 | 0 | 0 | 0 | 0 | 0 | 0 |
| 2.35 | 0 | 0 | 0 | 6.18 | 7.21 | 0 | 0 | 0 | 0 | 0 | 0 | 0 | 0 | 0 | 0 |
| 2.45 | 0 | 0 | 0 | 1.23 | 4.68 | 0 | 0 | 0 | 0 | 0 | 0 | 0 | 0 | 0 | 0 |
| 2.55 | 0 | 0.02 | 0 | 0.13 | 2.60 | 0 | 0 | 0 | 0 | 0 | 0 | 0 | 0 | 0.13 | 0 |
| 2.65 | 0 | 0.18 | 0 | 0.02 | 1.78 | 0 | 0 | 0 | 0 | 0 | 0 | 0 | 0 | 0.29 | 0 |
| 2.75 | 0 | 0.79 | 0 | 0.03 | 1.46 | 0 | 0 | 0 | 0 | 0 | 0 | 0 | 0.25 | 0.53 | 0 |
| 2.85 | 0.01 | 1.94 | 0.03 | 0.12 | 1.22 | 0 | 0 | 0.02 | 0 | 0 | 0 | 0 | 0.96 | 0.89 | 0 |
| 2.95 | 0.04 | 3.08 | 0.18 | 0.23 | 1.19 | 0 | 0 | 0.20 | 0 | 0 | 0 | 0 | 0.97 | 1.01 | 0.01 |
| 3.05 | 0.12 | 3.54 | 0.65 | 0.26 | 1.12 | 0 | 0 | 0.35 | 0.02 | 0 | 0 | 0 | 1.04 | 0.82 | 0.02 |
| 3.15 | 0.27 | 3.51 | 1.44 | 0.46 | 1.01 | 0 | 0 | 0.60 | 0.05 | 0 | 0.17 | 0.01 | 0.98 | 1.00 | 0.06 |
| 3.25 | 0.52 | 3.22 | 2.33 | 0.61 | 0.93 | 0.02 | 0 | 1.10 | 0.10 | 0 | 0.22 | 0.01 | 1.16 | 0.92 | 0.10 |
| 3.35 | 0.84 | 2.62 | 2.90 | 0.71 | 0.84 | 0.04 | 0.01 | 1.41 | 0.20 | 0 | 0.65 | 0.02 | 1.15 | 0.92 | 0.20 |
| 3.45 | 1.18 | 2.19 | 3.15 | 0.84 | 0.77 | 0.04 | 0 | 1.67 | 0.37 | 0 | 0.98 | 0.05 | 1.19 | 1.01 | 0.36 |
| 3.55 | 1.53 | 1.72 | 2.97 | 0.98 | 0.72 | 0.03 | 0 | 1.60 | 0.53 | 0 | 1.33 | 0.10 | 0.77 | 1.06 | 0.56 |
| 3.65 | 1.79 | 1.43 | 2.66 | 1.00 | 0.64 | 0.06 | 0.04 | 1.91 | 0.81 | 0 | 1.55 | 0.19 | 0.53 | 1.07 | 0.74 |
| 3.75 | 1.90 | 1.13 | 2.21 | 1.07 | 0.59 | 0.17 | 0.04 | 2.10 | 1.20 | 0.02 | 1.79 | 0.36 | 0.87 | 1.11 | 0.99 |
| 3.85 | 1.94 | 0.95 | 1.80 | 1.05 | 0.60 | 0.32 | 0.03 | 2.19 | 1.31 | 0.02 | 1.76 | 0.50 | 0.79 | 1.20 | 1.10 |
| 3.95 | 1.90 | 0.84 | 1.51 | 1.02 | 0.57 | 0.31 | 0.20 | 2.40 | 1.61 | 0 | 2.02 | 0.77 | 0.66 | 1.16 | 1.32 |
| 4.05 | 1.80 | 0.73 | 1.28 | 1.06 | 0.55 | 0.55 | 0.17 | 2.28 | 2.04 | 0.12 | 2.11 | 1.03 | 0.63 | 1.13 | 1.30 |
| 4.15 | 1.72 | 0.68 | 1.13 | 1.05 | 0.58 | 0.37 | 0.26 | 2.24 | 2.21 | 0.20 | 2.00 | 1.27 | 0.68 | 1.12 | 1.31 |
| 4.25 | 1.56 | 0.68 | 0.93 | 0.98 | 0.60 | 0.57 | 0.36 | 2.12 | 2.15 | 0.22 | 1.88 | 1.46 | 0.47 | 1.01 | 1.28 |
| 4.35 | 1.52 | 0.63 | 0.91 | 0.98 | 0.62 | 0.74 | 0.47 | 1.74 | 2.26 | 0.32 | 2.25 | 1.74 | 0.65 | 1.08 | 1.25 |
| 4.45 | 1.59 | 0.60 | 0.77 | 0.96 | 0.61 | 0.85 | 0.60 | 1.95 | 2.16 | 0.42 | 2.08 | 1.82 | 0.52 | 0.93 | 1.29 |
| 4.55 | 1.56 | 0.56 | 0.72 | 0.93 | 0.65 | 1.30 | 0.59 | 1.58 | 2.12 | 0.50 | 1.59 | 2.03 | 0.31 | 0.84 | 1.24 |
| 4.65 | 1.29 | 0.55 | 0.66 | 0.88 | 0.67 | 1.15 | 0.77 | 1.62 | 2.07 | 0.65 | 1.99 | 2.05 | 0.45 | 0.87 | 1.20 |
| 4.75 | 0.99 | 0.57 | 0.64 | 0.90 | 0.72 | 1.36 | 0.88 | 1.49 | 1.85 | 0.72 | 2.20 | 2.10 | 0.43 | 0.89 | 1.14 |
| 4.85 | 0.84 | 0.60 | 0.61 | 0.93 | 0.77 | 1.37 | 0.99 | 1.41 | 1.85 | 0.83 | 1.84 | 2.07 | 0.61 | 0.86 | 1.12 |
| 4.95 | 0.75 | 0.61 | 0.62 | 0.90 | 0.80 | 1.77 | 1.01 | 1.31 | 1.70 | 1.05 | 1.75 | 2.01 | 0.42 | 0.76 | 1.00 |
| 5.05 | 0.72 | 0.62 | 0.62 | 0.91 | 0.88 | 1.41 | 1.14 | 1.08 | 1.62 | 1.21 | 1.49 | 1.99 | 0.58 | 0.79 | 1.04 |
| 5.15 | 0.72 | 0.64 | 0.64 | 0.93 | 0.94 | 1.36 | 1.22 | 1.04 | 1.44 | 1.17 | 1.47 | 1.97 | 0.73 | 0.74 | 0.97 |
| 5.25 | 0.68 | 0.73 | 0.63 | 0.99 | 0.98 | 1.31 | 1.15 | 0.86 | 1.34 | 1.07 | 1.55 | 1.87 | 0.68 | 0.87 | 1.00 |
| 5.35 | 0.68 | 0.75 | 0.64 | 1.02 | 1.03 | 1.33 | 1.25 | 0.89 | 1.26 | 1.25 | 1.28 | 1.67 | 0.65 | 0.76 | 0.92 |
| 5.45 | 0.71 | 0.81 | 0.67 | 1.08 | 1.08 | 1.50 | 1.17 | 0.75 | 1.07 | 1.36 | 1.35 | 1.63 | 0.65 | 0.76 | 0.88 |
| 5.55 | 0.71 | 0.84 | 0.71 | 1.03 | 1.13 | 1.46 | 1.22 | 0.77 | 1.05 | 1.45 | 1.06 | 1.48 | 0.82 | 0.84 | 0.85 |
| 5.65 | 0.73 | 0.94 | 0.75 | 1.03 | 1.16 | 1.58 | 1.25 | 0.65 | 1.00 | 1.35 | 0.98 | 1.36 | 0.75 | 0.72 | 0.79 |
| 5.75 | 0.78 | 1.00 | 0.77 | 1.07 | 1.18 | 1.44 | 1.11 | 0.71 | 0.91 | 1.36 | 0.96 | 1.29 | 0.78 | 0.80 | 0.79 |
| 5.85 | 0.79 | 1.03 | 0.86 | 1.03 | 1.16 | 1.40 | 1.33 | 0.73 | 0.91 | 1.44 | 1.06 | 1.19 | 0.91 | 0.89 | 0.80 |
| 5.95 | 0.82 | 1.08 | 0.84 | 1.02 | 1.15 | 1.38 | 1.32 | 0.70 | 0.86 | 1.45 | 0.92 | 1.14 | 0.84 | 0.93 | 0.73 |

At 810 K:

| r (Å) | Cl–Cl | Cl–K | Cl–Cs | Cl–Au | Cl–Hg | K–K | K–Cs | K–Au | K–Hg | Cs–Cs | Cs–Au | Cs–Hg | Au–Au | Au–Hg | Hg–Hg |
| --- | --- | --- | --- | --- | --- | --- | --- | --- | --- | --- | --- | --- | --- | --- | --- |
| 2.05 | 0 | 0 | 0 | 0.05 | 0.01 | 0 | 0 | 0 | 0 | 0 | 0 | 0 | 0 | 0 | 0 |
| 2.15 | 0 | 0 | 0 | 2.65 | 0.80 | 0 | 0 | 0 | 0 | 0 | 0 | 0 | 0 | 0 | 0 |
| 2.25 | 0 | 0 | 0 | 8.41 | 5.21 | 0 | 0 | 0 | 0 | 0 | 0 | 0 | 0 | 0 | 0 |
| 2.35 | 0 | 0 | 0 | 6.19 | 7.06 | 0 | 0 | 0 | 0 | 0 | 0 | 0 | 0 | 0 | 0 |
| 2.45 | 0 | 0 | 0 | 1.51 | 4.82 | 0 | 0 | 0 | 0 | 0 | 0 | 0 | 0 | 0.02 | 0 |
| 2.55 | 0 | 0.03 | 0 | 0.29 | 2.71 | 0 | 0 | 0 | 0 | 0 | 0 | 0 | 0 | 0.15 | 0 |
| 2.65 | 0 | 0.27 | 0 | 0.06 | 1.80 | 0 | 0 | 0 | 0 | 0 | 0 | 0 | 0 | 0.32 | 0 |
| 2.75 | 0 | 0.95 | 0.01 | 0.06 | 1.47 | 0 | 0 | 0 | 0 | 0 | 0 | 0 | 0.26 | 0.63 | 0 |
| 2.85 | 0.02 | 1.95 | 0.05 | 0.12 | 1.22 | 0 | 0 | 0 | 0 | 0 | 0 | 0 | 0.49 | 0.82 | 0 |
| 2.95 | 0.07 | 2.85 | 0.25 | 0.23 | 1.17 | 0 | 0 | 0.21 | 0 | 0 | 0.03 | 0 | 0.69 | 1.03 | 0.01 |
| 3.05 | 0.15 | 3.47 | 0.78 | 0.37 | 1.05 | 0 | 0 | 0.43 | 0.01 | 0 | 0.05 | 0 | 0.58 | 0.92 | 0.02 |
| 3.15 | 0.32 | 3.41 | 1.52 | 0.45 | 0.95 | 0 | 0 | 0.94 | 0.05 | 0 | 0.22 | 0 | 0.74 | 1.04 | 0.08 |
| 3.25 | 0.57 | 2.96 | 2.41 | 0.61 | 0.90 | 0.02 | 0.01 | 1.12 | 0.13 | 0 | 0.25 | 0.01 | 0.38 | 1.03 | 0.10 |
| 3.35 | 0.86 | 2.53 | 2.75 | 0.74 | 0.80 | 0.02 | 0 | 1.63 | 0.19 | 0 | 0.73 | 0.03 | 0.48 | 1.06 | 0.25 |
| 3.45 | 1.19 | 2.12 | 2.94 | 0.96 | 0.76 | 0.04 | 0.02 | 1.61 | 0.33 | 0 | 0.65 | 0.07 | 0.23 | 0.96 | 0.37 |
| 3.55 | 1.49 | 1.68 | 2.80 | 0.95 | 0.68 | 0.09 | 0.02 | 2.14 | 0.58 | 0.02 | 1.14 | 0.13 | 0.80 | 1.12 | 0.56 |
| 3.65 | 1.71 | 1.39 | 2.47 | 0.99 | 0.66 | 0.14 | 0.04 | 1.74 | 0.79 | 0 | 1.48 | 0.27 | 0.55 | 1.12 | 0.72 |
| 3.75 | 1.80 | 1.19 | 2.11 | 0.98 | 0.60 | 0.19 | 0.07 | 2.24 | 1.04 | 0 | 1.66 | 0.46 | 0.62 | 1.29 | 0.90 |
| 3.85 | 1.87 | 1.04 | 1.90 | 1.01 | 0.58 | 0.24 | 0.08 | 2.04 | 1.39 | 0.02 | 1.54 | 0.65 | 0.36 | 1.16 | 1.06 |
| 3.95 | 1.86 | 0.91 | 1.57 | 1.04 | 0.60 | 0.48 | 0.08 | 2.25 | 1.58 | 0.06 | 1.50 | 0.83 | 0.34 | 1.15 | 1.16 |
| 4.05 | 1.77 | 0.80 | 1.34 | 1.01 | 0.56 | 0.54 | 0.17 | 2.16 | 1.82 | 0.13 | 1.59 | 1.15 | 0.32 | 1.32 | 1.17 |
| 4.15 | 1.64 | 0.74 | 1.10 | 0.96 | 0.56 | 0.62 | 0.30 | 2.22 | 1.84 | 0.21 | 1.98 | 1.35 | 0.31 | 1.13 | 1.23 |
| 4.25 | 1.56 | 0.69 | 1.03 | 0.95 | 0.57 | 0.74 | 0.41 | 2.05 | 1.98 | 0.11 | 1.66 | 1.48 | 0.30 | 1.04 | 1.24 |
| 4.35 | 1.48 | 0.65 | 0.95 | 0.92 | 0.61 | 0.90 | 0.38 | 2.04 | 2.05 | 0.23 | 1.87 | 1.78 | 0.49 | 0.89 | 1.29 |
| 4.45 | 1.59 | 0.64 | 0.82 | 0.91 | 0.61 | 1.04 | 0.48 | 1.99 | 2.07 | 0.30 | 1.62 | 1.87 | 0.54 | 0.93 | 1.21 |
| 4.55 | 1.54 | 0.62 | 0.74 | 0.90 | 0.66 | 1.29 | 0.62 | 1.75 | 2.12 | 0.39 | 2.09 | 2.02 | 0.58 | 0.98 | 1.22 |
| 4.65 | 1.29 | 0.63 | 0.73 | 0.94 | 0.68 | 1.33 | 0.78 | 1.56 | 1.95 | 0.60 | 1.84 | 2.08 | 0.46 | 0.83 | 1.10 |
| 4.75 | 1.04 | 0.65 | 0.69 | 0.93 | 0.70 | 1.31 | 0.80 | 1.52 | 1.95 | 0.56 | 1.97 | 2.10 | 0.53 | 0.86 | 1.10 |
| 4.85 | 0.86 | 0.64 | 0.71 | 0.87 | 0.76 | 1.32 | 0.92 | 1.54 | 1.78 | 0.73 | 1.73 | 2.08 | 0.85 | 0.76 | 1.05 |
| 4.95 | 0.79 | 0.64 | 0.68 | 0.92 | 0.81 | 1.50 | 0.87 | 1.25 | 1.83 | 0.71 | 1.55 | 2.05 | 0.49 | 0.71 | 1.07 |
| 5.05 | 0.76 | 0.66 | 0.65 | 0.95 | 0.88 | 1.52 | 1.08 | 1.27 | 1.67 | 0.81 | 1.61 | 2.01 | 0.50 | 0.76 | 0.99 |
| 5.15 | 0.73 | 0.71 | 0.63 | 0.95 | 0.95 | 1.53 | 1.07 | 1.22 | 1.59 | 0.87 | 1.26 | 1.88 | 0.55 | 0.78 | 0.98 |
| 5.25 | 0.72 | 0.72 | 0.66 | 0.96 | 0.97 | 1.48 | 1.25 | 1.03 | 1.35 | 0.98 | 1.59 | 1.90 | 0.77 | 0.77 | 0.94 |
| 5.35 | 0.71 | 0.74 | 0.69 | 1.01 | 1.03 | 1.39 | 1.14 | 0.93 | 1.32 | 0.83 | 1.34 | 1.79 | 0.88 | 0.79 | 0.89 |
| 5.45 | 0.73 | 0.83 | 0.70 | 1.00 | 1.08 | 1.57 | 1.09 | 0.90 | 1.17 | 1.02 | 1.27 | 1.64 | 0.72 | 0.85 | 0.94 |
| 5.55 | 0.73 | 0.86 | 0.71 | 1.04 | 1.11 | 1.36 | 1.39 | 0.71 | 1.14 | 0.84 | 1.16 | 1.60 | 0.82 | 0.87 | 0.89 |
| 5.65 | 0.75 | 0.90 | 0.74 | 1.01 | 1.16 | 1.55 | 1.23 | 0.76 | 1.05 | 1.41 | 1.09 | 1.45 | 0.77 | 0.81 | 0.81 |
| 5.75 | 0.77 | 0.96 | 0.81 | 1.03 | 1.16 | 1.55 | 1.26 | 0.74 | 0.93 | 1.36 | 1.01 | 1.25 | 0.87 | 0.80 | 0.79 |
| 5.85 | 0.80 | 0.98 | 0.87 | 1.05 | 1.16 | 1.33 | 1.43 | 0.68 | 0.90 | 1.31 | 0.94 | 1.18 | 0.92 | 0.87 | 0.73 |
| 5.95 | 0.84 | 1.04 | 0.88 | 1.01 | 1.17 | 1.41 | 1.35 | 0.78 | 0.89 | 1.18 | 0.97 | 1.15 | 1.02 | 0.77 | 0.79 |

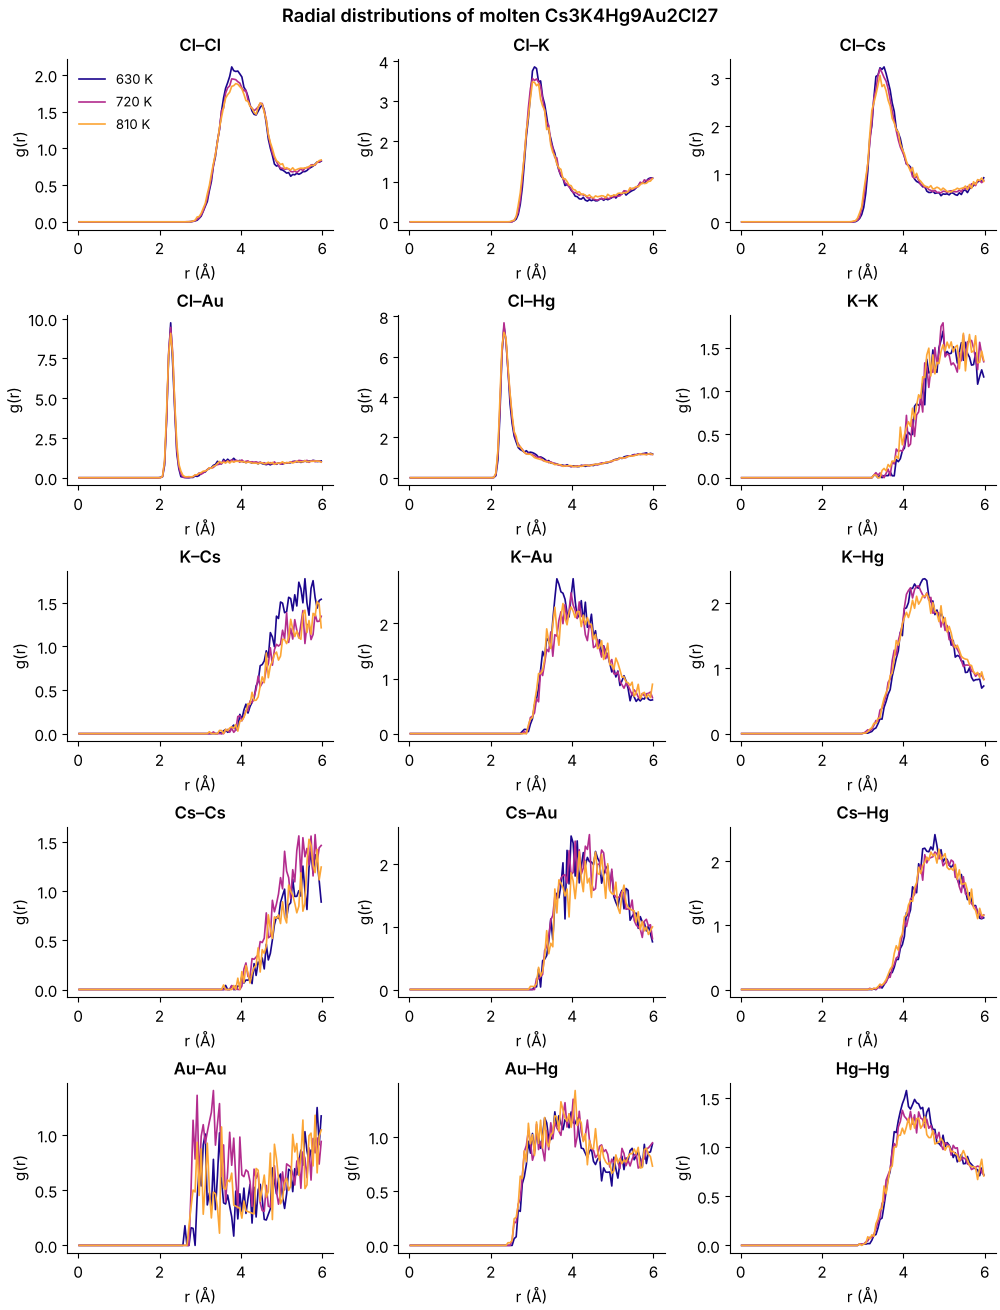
The radial distribution of each pair of elements in molten Cs3K4Hg9Au2Cl27, at 630, 720 and 810 K.

The number of neighbours is the integral of 4πr²ρ g(r) out to the minimum after the first peak, on the finer steps. A peak under 0.8 doesn't count, and a pair is left out unless g(r), smoothed, then falls to under 1 and under 0.6 of the peak within the range gathered.

| T (K) | Pair | Peak (Å) | Height | Minimum (Å) | Of the second round the first | Of the first round the second |
| --- | --- | --- | --- | --- | --- | --- |
| 630 | Cl–Cl | 3.78 | 2.1 | 5.30 | 10.46 | 10.46 |
| 720 | Cl–Cl | 3.78 | 1.9 | 5.35 | 10.20 | 10.20 |
| 810 | Cl–Cl | 3.88 | 1.9 | 5.35 | 9.87 | 9.87 |
| 630 | Cl–K | 3.08 | 3.9 | 4.60 | 1.14 | 7.68 |
| 720 | Cl–K | 3.03 | 3.6 | 4.65 | 1.12 | 7.57 |
| 810 | Cl–K | 3.03 | 3.5 | 4.55 | 1.05 | 7.10 |
| 630 | Cl–Cs | 3.53 | 3.2 | 5.05 | 1.07 | 9.63 |
| 720 | Cl–Cs | 3.43 | 3.2 | 4.95 | 0.97 | 8.77 |
| 810 | Cl–Cs | 3.43 | 3.1 | 5.15 | 1.03 | 9.28 |
| 630 | Cl–Au | 2.27 | 9.7 | 2.75 | 0.15 | 2.00 |
| 720 | Cl–Au | 2.27 | 9.5 | 2.70 | 0.15 | 2.00 |
| 810 | Cl–Au | 2.27 | 9.1 | 2.75 | 0.15 | 2.01 |
| 630 | Cl–Hg | 2.33 | 7.5 | 4.15 | 1.88 | 5.64 |
| 720 | Cl–Hg | 2.33 | 7.7 | 4.05 | 1.74 | 5.21 |
| 810 | Cl–Hg | 2.33 | 7.2 | 4.15 | 1.75 | 5.26 |
| 630 | K–Au | 3.62 | 2.8 | 5.70 | 1.24 | 2.47 |
| 720 | K–Au | 3.98 | 2.6 | 5.70 | 1.11 | 2.22 |
| 810 | K–Au | 3.98 | 2.3 | 5.85 | 1.18 | 2.36 |
| 720 | Au–Au | 3.33 | 1.4 | 4.60 | 0.29 | 0.29 |
| 630 | Au–Hg | 3.58 | 1.2 | 4.95 | 2.23 | 0.50 |

## Diffusion

The mean squared displacement of Cl, in Å²:

| Time (ps) | 630 K | 720 K | 810 K |
| --- | --- | --- | --- |
| 0.1 | 0.24 | 0.28 | 0.32 |
| 0.2 | 0.53 | 0.65 | 0.75 |
| 0.3 | 0.74 | 0.92 | 1.10 |
| 0.4 | 0.93 | 1.18 | 1.44 |
| 0.7 | 1.44 | 1.92 | 2.42 |
| 1.2 | 2.12 | 2.97 | 3.91 |
| 1.9 | 2.88 | 4.21 | 5.76 |
| 3.1 | 4.05 | 6.11 | 8.69 |
| 5.0 | 5.88 | 8.97 | 13.07 |
| 7.5 | 8.19 | 12.61 | 18.63 |
| 10.0 | 10.22 | 16.07 | 23.50 |
| 12.5 | 12.22 | 19.61 | 28.24 |
| 15.0 | 14.43 | 23.40 | 33.06 |
| 17.5 | 16.69 | 26.74 | 37.75 |
| 20.0 | 18.56 | 30.67 | 42.25 |

The mean squared displacement of K, in Å²:

| Time (ps) | 630 K | 720 K | 810 K |
| --- | --- | --- | --- |
| 0.1 | 0.30 | 0.34 | 0.39 |
| 0.2 | 0.68 | 0.81 | 0.95 |
| 0.3 | 0.92 | 1.14 | 1.37 |
| 0.4 | 1.10 | 1.41 | 1.71 |
| 0.7 | 1.57 | 2.11 | 2.63 |
| 1.2 | 2.21 | 3.10 | 4.06 |
| 1.9 | 2.91 | 4.29 | 5.91 |
| 3.1 | 3.85 | 6.15 | 8.87 |
| 5.0 | 5.26 | 8.86 | 13.41 |
| 7.5 | 6.87 | 12.12 | 19.39 |
| 10.0 | 8.16 | 15.71 | 23.91 |
| 12.5 | 9.38 | 19.33 | 29.39 |
| 15.0 | 10.72 | 23.09 | 34.59 |
| 17.5 | 12.23 | 26.26 | 39.53 |
| 20.0 | 13.63 | 29.47 | 44.47 |

The mean squared displacement of Cs, in Å²:

| Time (ps) | 630 K | 720 K | 810 K |
| --- | --- | --- | --- |
| 0.1 | 0.10 | 0.12 | 0.14 |
| 0.2 | 0.35 | 0.41 | 0.47 |
| 0.3 | 0.62 | 0.74 | 0.86 |
| 0.4 | 0.86 | 1.05 | 1.24 |
| 0.7 | 1.38 | 1.76 | 2.17 |
| 1.2 | 1.99 | 2.67 | 3.40 |
| 1.9 | 2.66 | 3.80 | 4.89 |
| 3.1 | 3.69 | 5.50 | 7.22 |
| 5.0 | 5.16 | 7.92 | 10.74 |
| 7.5 | 7.09 | 10.81 | 15.60 |
| 10.0 | 8.65 | 13.69 | 20.28 |
| 12.5 | 10.10 | 16.79 | 24.75 |
| 15.0 | 11.46 | 19.90 | 29.61 |
| 17.5 | 13.31 | 22.85 | 35.43 |
| 20.0 | 14.32 | 25.08 | 40.44 |

The mean squared displacement of Au, in Å²:

| Time (ps) | 630 K | 720 K | 810 K |
| --- | --- | --- | --- |
| 0.1 | 0.06 | 0.07 | 0.08 |
| 0.2 | 0.22 | 0.25 | 0.28 |
| 0.3 | 0.40 | 0.47 | 0.53 |
| 0.4 | 0.59 | 0.69 | 0.79 |
| 0.7 | 1.02 | 1.29 | 1.53 |
| 1.2 | 1.51 | 2.10 | 2.55 |
| 1.9 | 2.03 | 3.05 | 3.83 |
| 3.1 | 2.82 | 4.51 | 5.93 |
| 5.0 | 4.04 | 6.81 | 9.06 |
| 7.5 | 5.58 | 9.84 | 12.91 |
| 10.0 | 6.63 | 13.23 | 17.00 |
| 12.5 | 7.76 | 16.37 | 21.17 |
| 15.0 | 9.12 | 20.01 | 25.18 |
| 17.5 | 10.27 | 23.32 | 29.92 |
| 20.0 | 11.46 | 27.38 | 33.87 |

The mean squared displacement of Hg, in Å²:

| Time (ps) | 630 K | 720 K | 810 K |
| --- | --- | --- | --- |
| 0.1 | 0.06 | 0.07 | 0.08 |
| 0.2 | 0.22 | 0.26 | 0.30 |
| 0.3 | 0.42 | 0.49 | 0.57 |
| 0.4 | 0.63 | 0.74 | 0.86 |
| 0.7 | 1.13 | 1.40 | 1.68 |
| 1.2 | 1.68 | 2.22 | 2.85 |
| 1.9 | 2.25 | 3.17 | 4.30 |
| 3.1 | 3.15 | 4.70 | 6.66 |
| 5.0 | 4.51 | 7.04 | 10.33 |
| 7.5 | 6.15 | 10.13 | 15.13 |
| 10.0 | 7.56 | 13.06 | 19.32 |
| 12.5 | 8.82 | 16.20 | 23.78 |
| 15.0 | 10.25 | 19.52 | 28.32 |
| 17.5 | 12.13 | 22.24 | 32.66 |
| 20.0 | 13.39 | 25.57 | 36.82 |

D is a sixth of the slope between a tenth and four tenths of the run, with an error from resampling the atoms. The table has it in 10⁻⁵ cm²/s, which is a tenth of an Å²/ps.

| Element | 630 K | 720 K | 810 K |
| --- | --- | --- | --- |
| Cl | 1.41 ± 0.07 | 2.39 ± 0.11 | 3.21 ± 0.15 |
| K | 0.91 ± 0.12 | 2.32 ± 0.27 | 3.42 ± 0.44 |
| Cs | 1.01 ± 0.17 | 1.94 ± 0.21 | 3.28 ± 0.55 |
| Au | 0.81 ± 0.10 | 2.27 ± 0.35 | 2.77 ± 0.51 |
| Hg | 0.98 ± 0.10 | 2.05 ± 0.17 | 2.93 ± 0.24 |

## Ionic conductivity

If the ions moved independently with their nominal charges, σ would be Σ N q² D / (V kT), which is 16.02 S/cm when q is in e, D in Å²/ps, V in Å³ and kT in eV. At 630 K that is 16.02 × (216 × 1² × 0.1407 + 32 × 1² × 0.0911 + 24 × 1² × 0.1014 + 16 × 1² × 0.0811 + 72 × 2² × 0.0981)/(12573 × 0.0543) = 1.53 S/cm. Ions that are bound in a complex move together and carry less. So the second value uses the growth of the squared total dipole, Σ q r, between 1 and 3 ps, in the place of 6 t Σ N q² D. Its error is from five blocks.

| T (K) | Independent (S/cm) | Dipole's growth over 6 t V (e²/Å ps) | Together (S/cm) |
| --- | --- | --- | --- |
| 630 | 1.53 ± 0.07 | 3.18e-3 ± 9.07e-4 | 0.94 ± 0.27 |
| 720 | 2.47 ± 0.11 | 3.77e-3 ± 8.27e-4 | 0.97 ± 0.21 |
| 810 | 2.99 ± 0.13 | 4.67e-3 ± 7.84e-4 | 1.07 ± 0.18 |

## Viscosity

The viscosity is V/kT times the integral of a shear stress's correlation with itself. Five independent shear stresses were followed, each in two halves of the run, and the error is the standard error of those ten. The table has the integral in mPa s against its upper limit.

| Limit (ps) | 630 K | 720 K | 810 K |
| --- | --- | --- | --- |
| 0.2 | 0.71 ± 0.05 | 0.56 ± 0.05 | 0.52 ± 0.03 |
| 0.4 | 1.08 ± 0.09 | 0.75 ± 0.08 | 0.71 ± 0.04 |
| 0.6 | 1.34 ± 0.13 | 0.88 ± 0.11 | 0.85 ± 0.05 |
| 0.8 | 1.55 ± 0.17 | 1.01 ± 0.13 | 0.93 ± 0.07 |
| 1.0 | 1.70 ± 0.22 | 1.07 ± 0.14 | 0.98 ± 0.09 |
| 1.2 | 1.82 ± 0.26 | 1.12 ± 0.16 | 1.03 ± 0.11 |
| 1.4 | 1.89 ± 0.30 | 1.16 ± 0.17 | 1.11 ± 0.12 |
| 1.6 | 1.94 ± 0.33 | 1.20 ± 0.18 | 1.20 ± 0.13 |
| 1.8 | 2.02 ± 0.36 | 1.23 ± 0.21 | 1.27 ± 0.14 |
| 2.0 | 2.08 ± 0.39 | 1.26 ± 0.23 | 1.32 ± 0.17 |
| 2.2 | 2.12 ± 0.43 | 1.28 ± 0.24 | 1.32 ± 0.18 |
| 2.4 | 2.15 ± 0.47 | 1.29 ± 0.27 | 1.29 ± 0.21 |
| 2.6 | 2.20 ± 0.50 | 1.28 ± 0.29 | 1.29 ± 0.23 |
| 2.8 | 2.26 ± 0.52 | 1.26 ± 0.30 | 1.28 ± 0.24 |
| 3.0 | 2.34 ± 0.54 | 1.29 ± 0.31 | 1.27 ± 0.27 |
| 3.2 | 2.39 ± 0.55 | 1.30 ± 0.32 | 1.28 ± 0.29 |
| 3.4 | 2.44 ± 0.57 | 1.31 ± 0.35 | 1.29 ± 0.31 |
| 3.6 | 2.49 ± 0.60 | 1.28 ± 0.37 | 1.30 ± 0.31 |
| 3.8 | 2.51 ± 0.62 | 1.26 ± 0.39 | 1.28 ± 0.32 |
| 4.0 | 2.50 ± 0.65 | 1.27 ± 0.40 | 1.27 ± 0.33 |

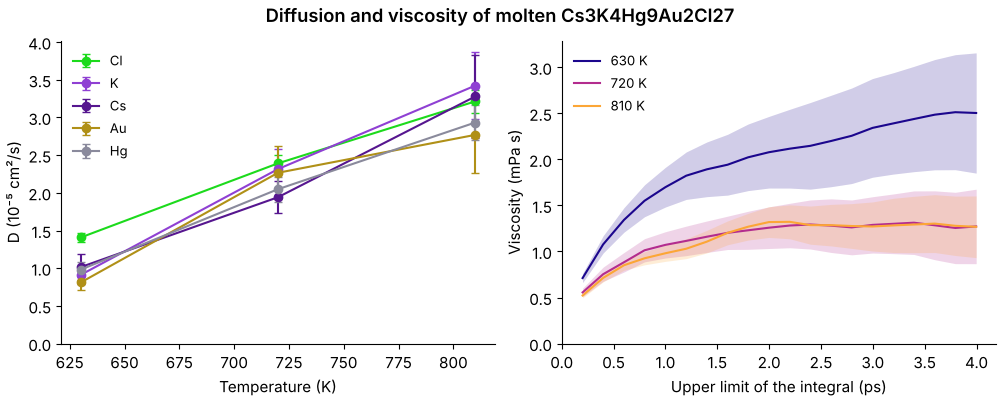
Each element's diffusion coefficient in molten Cs3K4Hg9Au2Cl27 against temperature (left), and the Green–Kubo integral of its shear stress with its standard error (right). Its noise grows with the limit, so a viscosity is read from the first stretch that rises by under 15%, if there is one, and leaves out any later drift.

Noise grows with the limit, so the value taken is the mean over the first stretch, from 0.6, 1, 1.4 or 2 ps to twice that, in which the integral rises by under 15%. Half that stretch's change is added to its error in quadrature. Failing such a stretch the last is used, and gives only a lower limit if the rise is larger than the error. At 630 K it is 2.32 ± 0.57 mPa s, from 2 to 4 ps. At 720 K it is 1.25 ± 0.24 mPa s, from 1.4 to 2.8 ps. At 810 K it is 1.29 ± 0.26 mPa s, from 2 to 4 ps.
